# The search for the structures of TaBi6SbF40

The nominal charges in TaBi6SbF40 are Ta +5, Bi +5, Sb +5 and F -1. A search relaxed 26608 starts, in cells of up to 48 atoms, and found 2814 distinct states, numbered from the lowest. These energies come from a learned interatomic potential, not from DFT, and are for static structures at zero pressure. They are in meV per atom above the lowest state. A structure is given by its space group, its conventional cell in Å and degrees, and one atom of each site, with its Wyckoff position and fractional coordinates. Wave vectors and meshes refer to the primitive cell that was calculated, which isn't always the one printed. An atom's neighbours are those within 1.2 times the distance of its nearest, with each distance scaled by the two atoms' covalent radii, and any within the sum of those radii.

## The course of the search

Of the states, 67 lie within 5 meV/atom of the lowest, 146 within 10, 486 within 25, 933 within 50 and 1883 within 100. After the first search, 3 more lineages each began from starts of their own, and then all were merged. Before the merger the first search ended at +0.1 meV/atom, and the others at 0.0, +0.1 and +0.1. No start reached the lowest state directly: it came from changing or reordering another. Within 50 meV/atom of it, starts reached 927 states, 695 of them only once and 71 twice. By the Chao1 estimate about 3350 more in that range were missed.

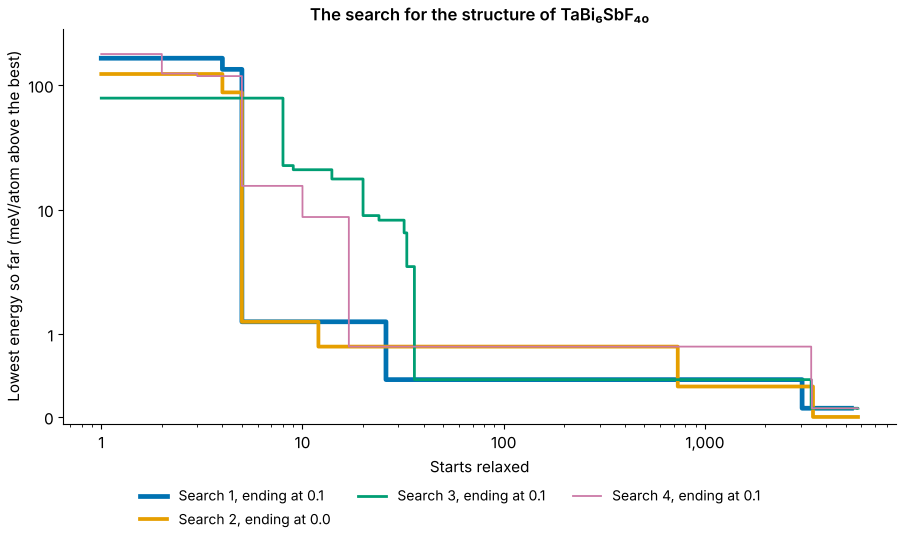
The lowest energy against the number of starts in 4 independent searches, which ended at 0.1, 0.0, 0.1 and 0.1 meV/atom above the lowest state. They were then merged, and 3,960 more starts, not shown, found nothing lower. The energy axis is linear up to 1 meV/atom and logarithmic above.

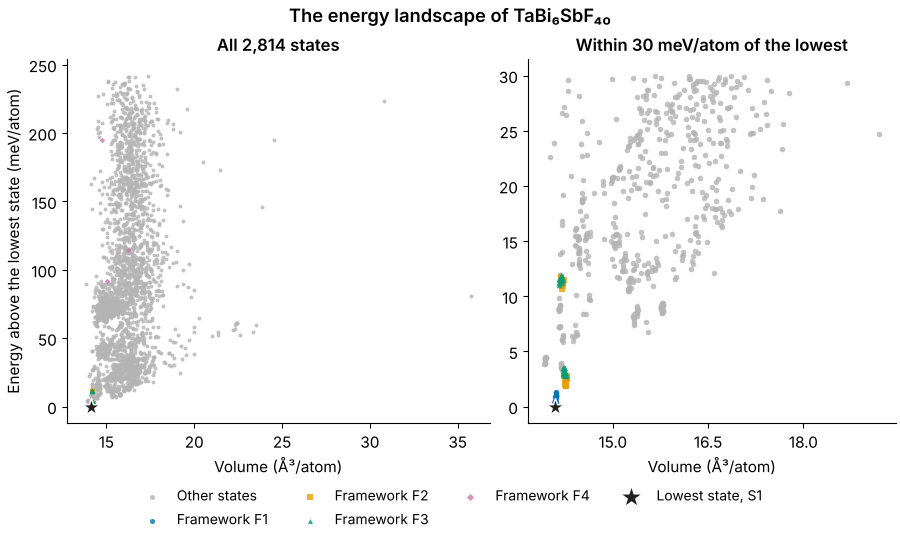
The energy and volume of the 2,814 states that the search relaxed fully, of which 607 lie within 30 meV/atom of the lowest. The lowest, S1, has space group P1 and 14.10 Å³/atom. Only the lower starts were followed to the end, so high states are under-counted. A framework's colour marks any state that loosely matches its geometry, in a cell of any size.

## The low-lying structures

S1, with 48 atoms in the cell that was calculated:
P1; a 8.609, b 8.610, c 10.000, α 95.0, β 95.0, γ 112.5
Ta 0.546 0.458 0.000
Bi 0.015 0.515 0.374
Bi 0.961 0.042 0.001
Bi 0.489 0.991 0.127
Bi 0.489 0.989 0.627
Bi 0.962 0.043 0.501
Bi 0.543 0.462 0.501
Sb 0.004 0.506 0.880
F 0.963 0.281 0.940
F 0.777 0.468 0.443
F 0.328 0.418 0.570
F 0.916 0.830 0.072
F 0.063 0.183 0.172
F 0.676 0.560 0.676
F 0.229 0.521 0.322
F 0.015 0.712 0.833
F 0.680 0.545 0.166
F 0.463 0.328 0.832
F 0.586 0.661 0.938
F 0.345 0.423 0.062
F 0.485 0.777 0.178
F 0.880 0.375 0.211
F 0.096 0.594 0.057
F 0.626 0.120 0.793
F 0.483 0.774 0.677
F 0.780 0.466 0.942
F 0.020 0.728 0.321
F 0.536 0.228 0.058
F 0.587 0.676 0.431
F 0.175 0.090 0.930
F 0.729 0.039 0.060
F 0.537 0.227 0.559
F 0.395 0.896 0.440
F 0.399 0.897 0.940
F 0.826 0.944 0.827
F 0.446 0.329 0.326
F 0.056 0.174 0.677
F 0.831 0.950 0.325
F 0.177 0.087 0.433
F 0.917 0.827 0.568
F 0.882 0.385 0.717
F 0.275 0.984 0.679
F 0.622 0.124 0.293
F 0.109 0.611 0.560
F 0.970 0.278 0.445
F 0.273 0.984 0.175
F 0.726 0.035 0.558
F 0.209 0.516 0.830
Ta has 6 F at 1.82–2.12 Å; Bi has 6 F at 1.93–2.18 Å; Sb has 6 F at 1.84–1.99 Å.
Volume 14.10 Å³/atom. Energy 0.0 meV/atom.
By those neighbours, no two Ta share an anion; the Bi polyhedra share corners with one another and form isolated groups; no two Sb share an anion. All the bonds between cations and anions together form isolated groups.

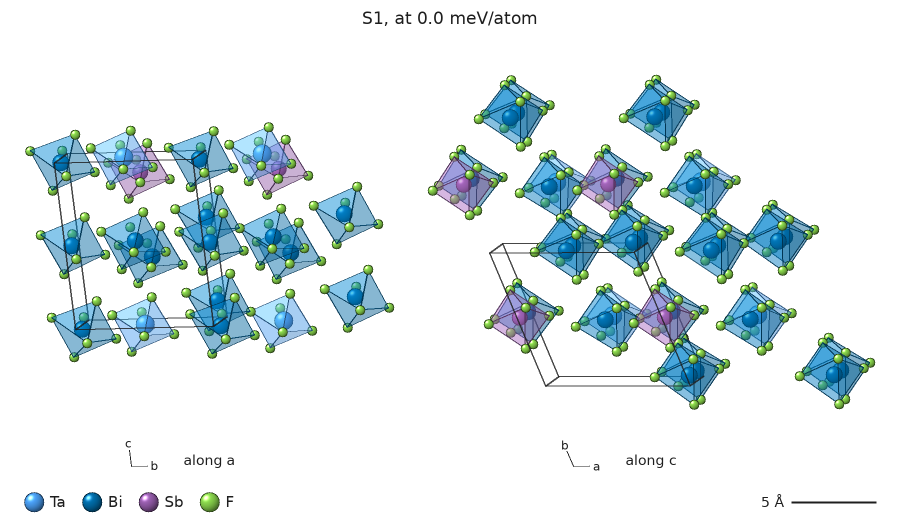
S1, at 0.0 meV/atom, seen along a (left) and along c (right), with its conventional cell outlined. Polyhedra are drawn round Ta, Bi and Sb.

S2, with 48 atoms in the cell that was calculated:
P1; a 9.569, b 9.573, c 9.574, α 96.8, β 114.7, γ 114.7
Ta 0.501 0.296 0.707
Bi 0.611 0.873 0.874
Bi 0.890 0.626 0.628
Bi 0.502 0.711 0.292
Bi 0.390 0.128 0.128
Bi 0.001 0.211 0.792
Bi 0.001 0.792 0.212
Sb 0.128 0.381 0.382
F 0.679 0.655 0.464
F 0.822 0.038 0.847
F 0.822 0.847 0.038
F 0.679 0.463 0.655
F 0.051 0.782 0.575
F 0.213 0.558 0.559
F 0.059 0.984 0.367
F 0.201 0.778 0.366
F 0.301 0.725 0.139
F 0.201 0.365 0.779
F 0.450 0.718 0.928
F 0.922 0.792 0.794
F 0.450 0.927 0.719
F 0.050 0.573 0.783
F 0.317 0.152 0.726
F 0.583 0.711 0.708
F 0.297 0.942 0.941
F 0.438 0.516 0.137
F 0.439 0.151 0.516
F 0.057 0.366 0.984
F 0.179 0.154 0.964
F 0.321 0.534 0.352
F 0.322 0.351 0.536
F 0.179 0.964 0.155
F 0.550 0.282 0.073
F 0.704 0.061 0.059
F 0.557 0.485 0.851
F 0.680 0.273 0.851
F 0.802 0.227 0.638
F 0.698 0.865 0.274
F 0.971 0.234 0.431
F 0.423 0.296 0.293
F 0.970 0.428 0.236
F 0.550 0.073 0.283
F 0.803 0.637 0.228
F 0.088 0.219 0.221
F 0.795 0.440 0.441
F 0.943 0.019 0.635
F 0.941 0.634 0.019
F 0.559 0.865 0.485
Ta has 6 F at 1.82–2.12 Å; Bi has 6 F at 1.93–2.19 Å; Sb has 6 F at 1.84–1.99 Å.
Volume 14.10 Å³/atom. Energy +0.1 meV/atom.
By those neighbours, no two Ta share an anion; the Bi polyhedra share corners with one another and form isolated groups; no two Sb share an anion. All the bonds between cations and anions together form isolated groups.

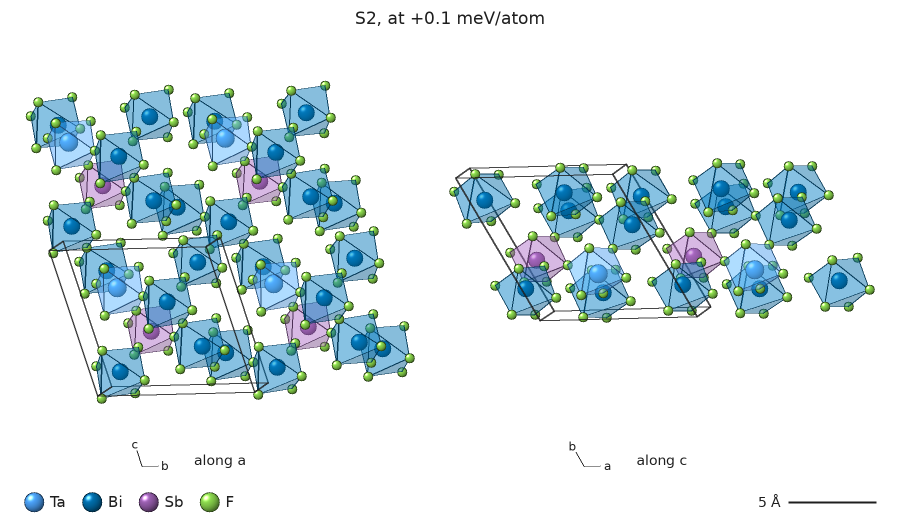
S2, at +0.1 meV/atom, seen along a (left) and along c (right), with its conventional cell outlined. Polyhedra are drawn round Ta, Bi and Sb.

S3, with 48 atoms in the cell that was calculated:
P1; a 8.607, b 8.613, c 10.000, α 94.9, β 95.0, γ 112.4
Ta 0.010 0.509 0.375
Bi 0.486 0.989 0.126
Bi 0.489 0.988 0.627
Bi 0.540 0.462 0.000
Bi 0.959 0.042 0.000
Bi 0.011 0.514 0.872
Bi 0.962 0.044 0.499
Sb 0.552 0.452 0.499
F 0.724 0.034 0.058
F 0.539 0.231 0.554
F 0.588 0.658 0.438
F 0.174 0.086 0.933
F 0.827 0.947 0.825
F 0.457 0.331 0.331
F 0.479 0.774 0.681
F 0.271 0.981 0.178
F 0.442 0.327 0.827
F 0.676 0.559 0.173
F 0.325 0.418 0.070
F 0.584 0.676 0.931
F 0.226 0.520 0.823
F 0.622 0.127 0.792
F 0.393 0.897 0.939
F 0.874 0.379 0.219
F 0.212 0.523 0.323
F 0.534 0.227 0.060
F 0.276 0.989 0.675
F 0.773 0.466 0.940
F 0.344 0.415 0.558
F 0.916 0.827 0.068
F 0.965 0.276 0.942
F 0.773 0.464 0.444
F 0.091 0.591 0.557
F 0.102 0.606 0.059
F 0.053 0.175 0.175
F 0.672 0.546 0.667
F 0.825 0.943 0.327
F 0.060 0.179 0.672
F 0.920 0.830 0.570
F 0.174 0.082 0.428
F 0.621 0.118 0.293
F 0.015 0.712 0.328
F 0.878 0.375 0.708
F 0.396 0.896 0.441
F 0.726 0.037 0.560
F 0.018 0.728 0.821
F 0.967 0.277 0.439
F 0.478 0.773 0.176
Ta has 6 F at 1.82–2.11 Å; Bi has 6 F at 1.93–2.17 Å; Sb has 6 F at 1.84–2.00 Å.
Volume 14.10 Å³/atom. Energy +0.4 meV/atom.
By those neighbours, no two Ta share an anion; the Bi polyhedra share corners with one another and form isolated groups; no two Sb share an anion. All the bonds between cations and anions together form isolated groups.

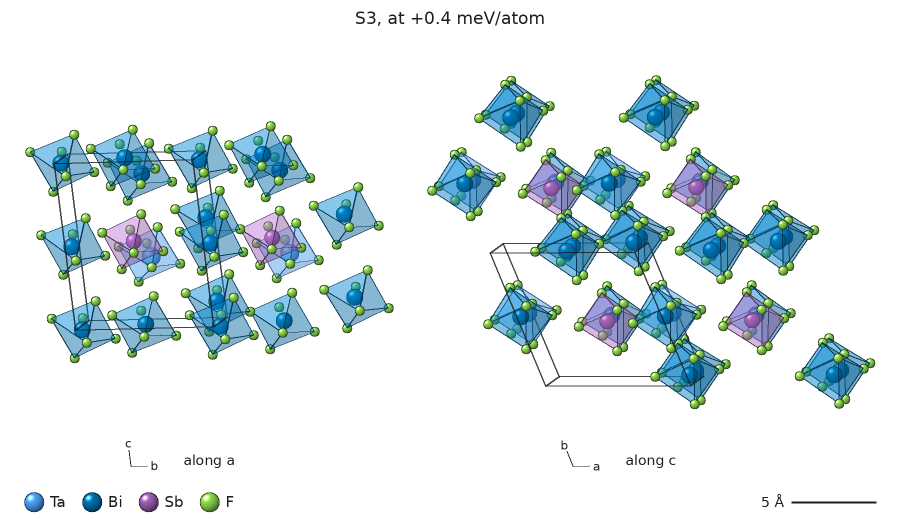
S3, at +0.4 meV/atom, seen along a (left) and along c (right), with its conventional cell outlined. Polyhedra are drawn round Ta, Bi and Sb.

S4, with 48 atoms in the cell that was calculated:
P1; a 8.601, b 8.601, c 10.010, α 95.0, β 95.0, γ 112.4
Ta 0.489 0.989 0.624
Bi 0.013 0.513 0.373
Bi 0.540 0.460 0.999
Bi 0.959 0.041 0.999
Bi 0.487 0.988 0.126
Bi 0.956 0.041 0.501
Bi 0.540 0.457 0.501
Sb 0.004 0.505 0.879
F 0.963 0.280 0.940
F 0.775 0.466 0.443
F 0.325 0.416 0.569
F 0.915 0.827 0.069
F 0.057 0.178 0.172
F 0.672 0.556 0.675
F 0.227 0.518 0.322
F 0.015 0.711 0.830
F 0.678 0.558 0.172
F 0.445 0.326 0.825
F 0.585 0.674 0.929
F 0.326 0.416 0.069
F 0.482 0.773 0.176
F 0.876 0.377 0.209
F 0.094 0.596 0.056
F 0.620 0.121 0.782
F 0.480 0.787 0.673
F 0.779 0.464 0.939
F 0.018 0.727 0.322
F 0.536 0.227 0.058
F 0.583 0.672 0.434
F 0.173 0.086 0.929
F 0.726 0.037 0.058
F 0.533 0.223 0.559
F 0.406 0.906 0.443
F 0.396 0.898 0.939
F 0.825 0.946 0.825
F 0.445 0.325 0.325
F 0.055 0.173 0.675
F 0.825 0.945 0.325
F 0.172 0.084 0.434
F 0.915 0.826 0.569
F 0.884 0.384 0.716
F 0.286 0.980 0.673
F 0.622 0.123 0.291
F 0.108 0.608 0.559
F 0.965 0.275 0.443
F 0.272 0.983 0.176
F 0.722 0.033 0.559
F 0.210 0.516 0.831
Ta has 6 F at 1.83–2.07 Å; Bi has 6 F at 1.93–2.18 Å; Sb has 6 F at 1.84–1.99 Å.
Volume 14.09 Å³/atom. Energy +0.4 meV/atom.
By those neighbours, no two Ta share an anion; the Bi polyhedra share corners with one another and form isolated groups; no two Sb share an anion. All the bonds between cations and anions together form isolated groups.

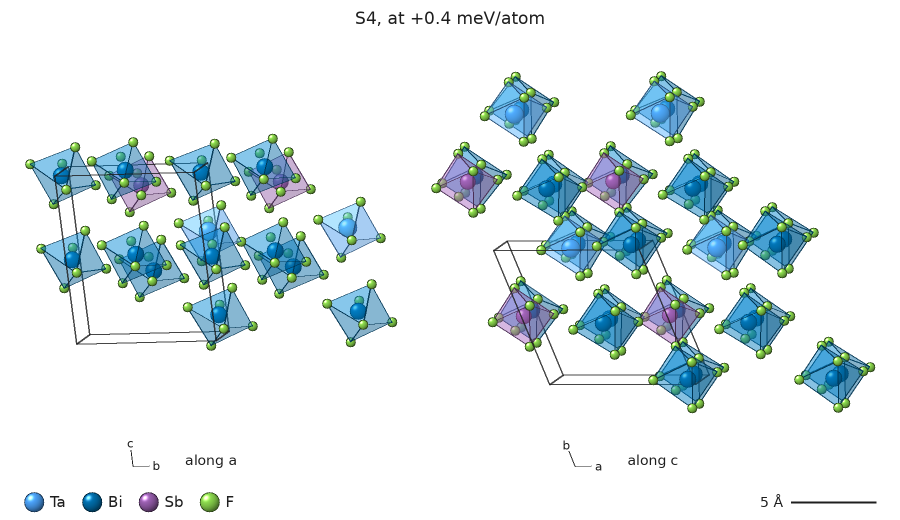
S4, at +0.4 meV/atom, seen along a (left) and along c (right), with its conventional cell outlined. Polyhedra are drawn round Ta, Bi and Sb.

S5, with 48 atoms in the cell that was calculated:
Cm; a 9.570, b 14.296, c 10.015, α 90.0, β 99.1, γ 90.0
Ta 2a 0.512 0.000 0.374
Bi 2a 0.987 0.000 0.125
Bi 2a 0.988 0.000 0.626
Bi 4b 0.251 0.210 0.000
Bi 4b 0.254 0.792 0.499
Sb 2a 0.505 0.000 0.879
F 4b 0.131 0.905 0.057
F 4b 0.132 0.095 0.558
F 4b 0.381 0.295 0.430
F 4b 0.381 0.706 0.930
F 4b 0.637 0.309 0.825
F 4b 0.639 0.690 0.324
F 4b 0.879 0.895 0.676
F 4b 0.876 0.104 0.175
F 4b 0.369 0.189 0.172
F 4b 0.622 0.795 0.070
F 4b 0.613 0.903 0.831
F 2a 0.122 0.000 0.792
F 2a 0.896 0.000 0.938
F 2a 0.377 0.000 0.219
F 4b 0.617 0.903 0.324
F 4b 0.371 0.092 0.939
F 4b 0.624 0.794 0.565
F 4b 0.374 0.095 0.441
F 2a 0.596 0.000 0.555
F 2a 0.594 0.000 0.056
F 4b 0.368 0.191 0.674
F 2a 0.119 0.000 0.292
F 2a 0.382 0.000 0.717
F 2a 0.894 0.000 0.439
Ta has 6 F at 1.83–2.08 Å; Bi has 6 F at 1.93–2.18 Å; Sb has 6 F at 1.84–1.99 Å.
Volume 14.09 Å³/atom. Energy +0.4 meV/atom.
By those neighbours, no two Ta share an anion; the Bi polyhedra share corners with one another and form isolated groups; no two Sb share an anion. All the bonds between cations and anions together form isolated groups.

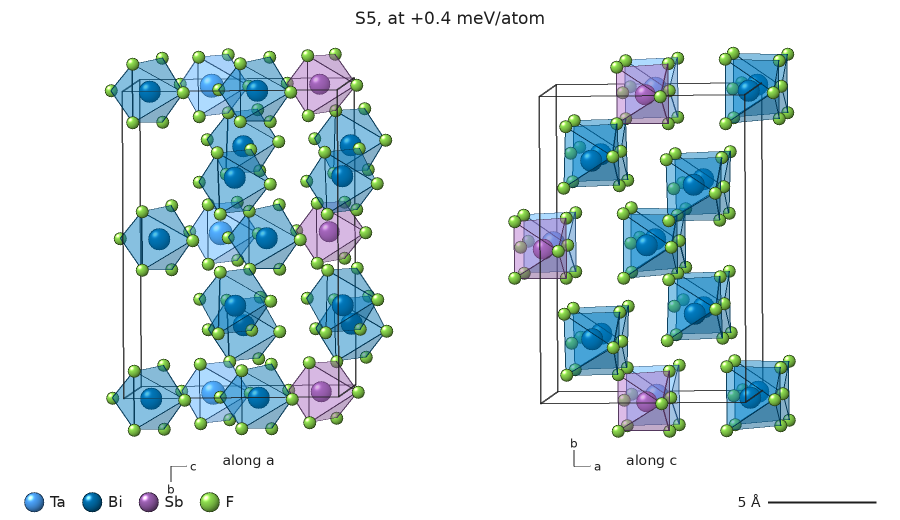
S5, at +0.4 meV/atom, seen along a (left) and along c (right), with its conventional cell outlined. Polyhedra are drawn round Ta, Bi and Sb.

S6, with 48 atoms in the cell that was calculated:
Cm; a 12.712, b 14.301, c 9.567, α 90.0, β 129.0, γ 90.0
Ta 2a 0.126 0.000 0.864
Bi 4b 0.750 0.209 0.749
Bi 4b 0.249 0.208 0.247
Bi 2a 0.623 0.000 0.359
Bi 2a 0.876 0.000 0.139
Sb 2a 0.371 0.000 0.625
F 4b 0.420 0.097 0.781
F 2a 0.194 0.000 0.540
F 4b 0.309 0.091 0.430
F 2a 0.308 0.000 0.967
F 4b 0.578 0.596 0.709
F 2a 0.459 0.000 0.331
F 4b 0.190 0.905 0.068
F 4b 0.680 0.705 0.550
F 4b 0.576 0.192 0.690
F 4b 0.317 0.796 0.944
F 4b 0.425 0.691 0.809
F 2a 0.042 0.000 0.169
F 4b 0.428 0.604 0.300
F 2a 0.690 0.000 0.046
F 4b 0.809 0.096 0.928
F 2a 0.810 0.000 0.452
F 4b 0.573 0.105 0.199
F 2a 0.968 0.000 0.838
F 4b 0.693 0.905 0.571
F 4b 0.682 0.205 0.051
F 4b 0.576 0.689 0.191
F 4b 0.319 0.292 0.447
F 4b 0.424 0.189 0.309
F 2a 0.533 0.000 0.664
Ta has 6 F at 1.82–2.08 Å; Bi has 6 F at 1.93–2.18 Å; Sb has 6 F at 1.84–1.99 Å.
Volume 14.09 Å³/atom. Energy +0.4 meV/atom.
By those neighbours, no two Ta share an anion; the Bi polyhedra share corners with one another and form isolated groups; no two Sb share an anion. All the bonds between cations and anions together form isolated groups.

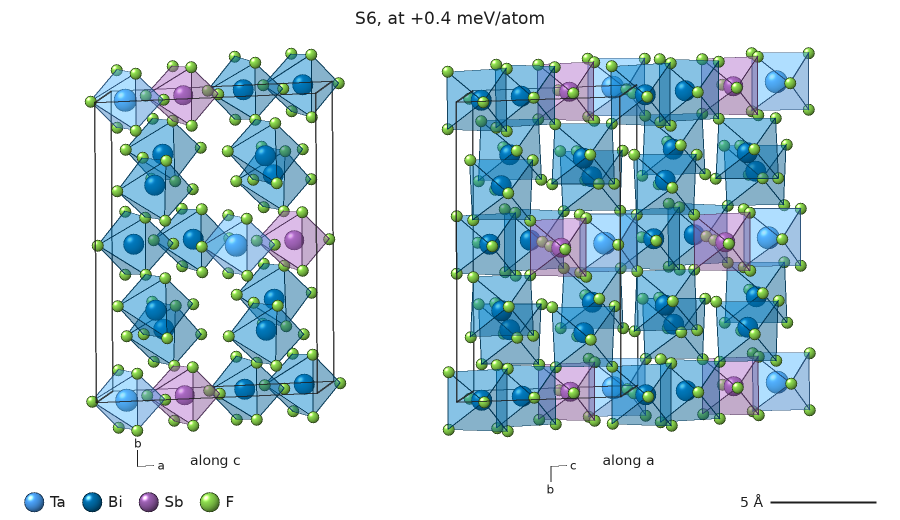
S6, at +0.4 meV/atom, seen along c (left) and along a (right), with its conventional cell outlined. Polyhedra are drawn round Ta, Bi and Sb.

S7, with 48 atoms in the cell that was calculated:
P1; a 9.569, b 9.571, c 9.571, α 96.7, β 114.7, γ 114.8
Ta 0.499 0.292 0.706
Bi 0.886 0.623 0.626
Bi 0.499 0.710 0.290
Bi 0.111 0.373 0.375
Bi 0.390 0.127 0.128
Bi 0.000 0.208 0.791
Bi 0.000 0.790 0.210
Sb 0.623 0.877 0.879
F 0.676 0.651 0.462
F 0.818 0.031 0.849
F 0.818 0.848 0.032
F 0.676 0.460 0.653
F 0.047 0.779 0.572
F 0.202 0.559 0.560
F 0.055 0.982 0.363
F 0.197 0.773 0.365
F 0.301 0.728 0.137
F 0.198 0.362 0.775
F 0.466 0.731 0.927
F 0.920 0.790 0.792
F 0.467 0.926 0.732
F 0.046 0.569 0.781
F 0.317 0.147 0.728
F 0.584 0.717 0.716
F 0.294 0.941 0.940
F 0.436 0.516 0.132
F 0.438 0.146 0.516
F 0.052 0.361 0.982
F 0.178 0.154 0.964
F 0.321 0.537 0.347
F 0.321 0.345 0.539
F 0.177 0.963 0.154
F 0.550 0.282 0.074
F 0.710 0.055 0.055
F 0.559 0.482 0.853
F 0.681 0.272 0.850
F 0.798 0.221 0.638
F 0.699 0.863 0.275
F 0.950 0.217 0.428
F 0.421 0.294 0.292
F 0.949 0.425 0.218
F 0.551 0.073 0.283
F 0.799 0.636 0.223
F 0.082 0.208 0.210
F 0.794 0.437 0.439
F 0.941 0.015 0.637
F 0.939 0.635 0.016
F 0.560 0.866 0.484
Ta has 6 F at 1.82–2.09 Å; Bi has 6 F at 1.93–2.18 Å; Sb has 6 F at 1.84–1.99 Å.
Volume 14.08 Å³/atom. Energy +0.5 meV/atom.
By those neighbours, no two Ta share an anion; the Bi polyhedra share corners with one another and form isolated groups; no two Sb share an anion. All the bonds between cations and anions together form isolated groups.

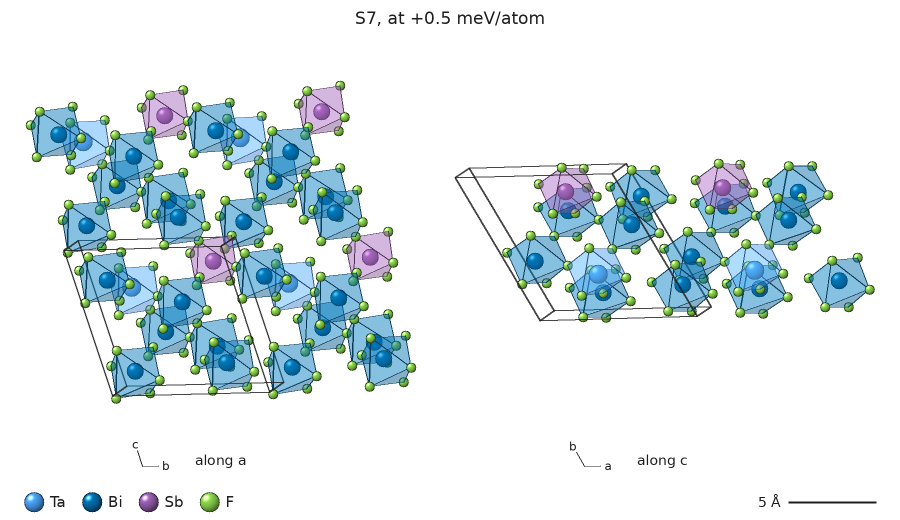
S7, at +0.5 meV/atom, seen along a (left) and along c (right), with its conventional cell outlined. Polyhedra are drawn round Ta, Bi and Sb.

S8, with 48 atoms in the cell that was calculated:
Cm; a 12.706, b 14.303, c 9.571, α 90.0, β 128.9, γ 90.0
Ta 2a 0.627 0.000 0.367
Bi 4b 0.250 0.209 0.249
Bi 2a 0.877 0.000 0.139
Bi 4b 0.749 0.209 0.748
Bi 2a 0.122 0.000 0.858
Sb 2a 0.371 0.000 0.625
F 4b 0.579 0.097 0.213
F 2a 0.809 0.000 0.465
F 4b 0.691 0.095 0.570
F 2a 0.691 0.000 0.048
F 4b 0.428 0.604 0.300
F 2a 0.533 0.000 0.666
F 4b 0.808 0.905 0.928
F 4b 0.319 0.707 0.447
F 4b 0.425 0.189 0.310
F 4b 0.682 0.796 0.053
F 4b 0.577 0.690 0.193
F 2a 0.959 0.000 0.831
F 4b 0.572 0.605 0.698
F 2a 0.309 0.000 0.955
F 4b 0.191 0.095 0.071
F 2a 0.193 0.000 0.539
F 4b 0.419 0.097 0.782
F 2a 0.042 0.000 0.168
F 4b 0.309 0.908 0.431
F 4b 0.318 0.205 0.946
F 4b 0.425 0.691 0.809
F 4b 0.680 0.293 0.549
F 4b 0.575 0.191 0.690
F 2a 0.468 0.000 0.338
Ta has 6 F at 1.83–2.07 Å; Bi has 6 F at 1.93–2.18 Å; Sb has 6 F at 1.84–1.99 Å.
Volume 14.09 Å³/atom. Energy +0.5 meV/atom.
By those neighbours, no two Ta share an anion; the Bi polyhedra share corners with one another and form isolated groups; no two Sb share an anion. All the bonds between cations and anions together form isolated groups.

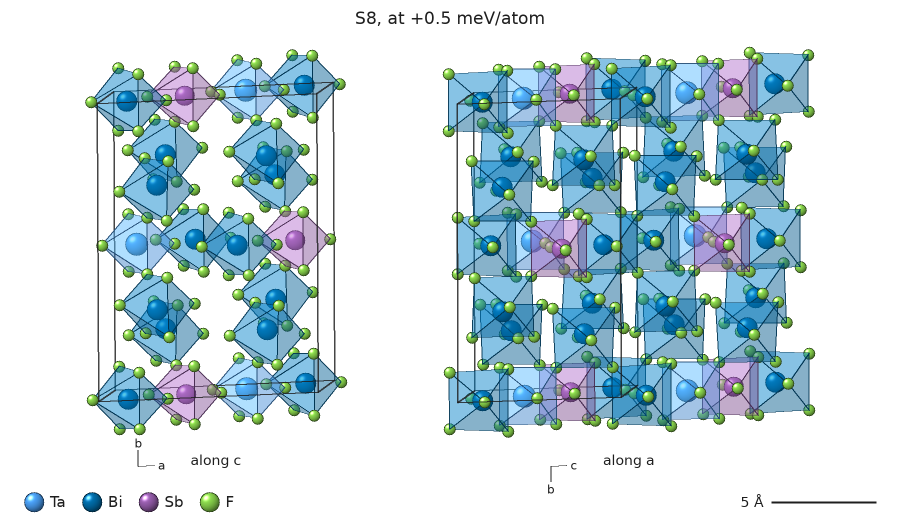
S8, at +0.5 meV/atom, seen along c (left) and along a (right), with its conventional cell outlined. Polyhedra are drawn round Ta, Bi and Sb.

S9, with 48 atoms in the cell that was calculated:
Cm; a 9.569, b 14.309, c 10.008, α 90.0, β 99.1, γ 90.0
Ta 2a 0.514 0.000 0.382
Bi 2a 0.514 0.000 0.879
Bi 4b 0.251 0.209 0.005
Bi 2a 0.988 0.000 0.132
Bi 4b 0.255 0.792 0.505
Sb 2a 0.998 0.000 0.627
F 4b 0.372 0.905 0.947
F 4b 0.373 0.095 0.446
F 4b 0.624 0.793 0.573
F 4b 0.623 0.205 0.075
F 4b 0.366 0.810 0.180
F 4b 0.368 0.189 0.680
F 4b 0.620 0.903 0.334
F 4b 0.624 0.105 0.828
F 4b 0.637 0.692 0.830
F 4b 0.381 0.295 0.938
F 4b 0.879 0.896 0.184
F 2a 0.383 0.000 0.224
F 2a 0.607 0.000 0.066
F 2a 0.119 0.000 0.789
F 4b 0.890 0.903 0.674
F 4b 0.130 0.096 0.063
F 4b 0.381 0.294 0.435
F 4b 0.131 0.091 0.565
F 2a 0.907 0.000 0.449
F 2a 0.894 0.000 0.946
F 4b 0.636 0.689 0.333
F 2a 0.378 0.000 0.714
F 2a 0.124 0.000 0.296
F 2a 0.593 0.000 0.564
Ta has 6 F at 1.82–2.08 Å; Bi has 6 F at 1.93–2.18 Å; Sb has 6 F at 1.84–1.99 Å.
Volume 14.10 Å³/atom. Energy +0.5 meV/atom.
By those neighbours, no two Ta share an anion; the Bi polyhedra share corners with one another and form isolated groups; no two Sb share an anion. All the bonds between cations and anions together form isolated groups.

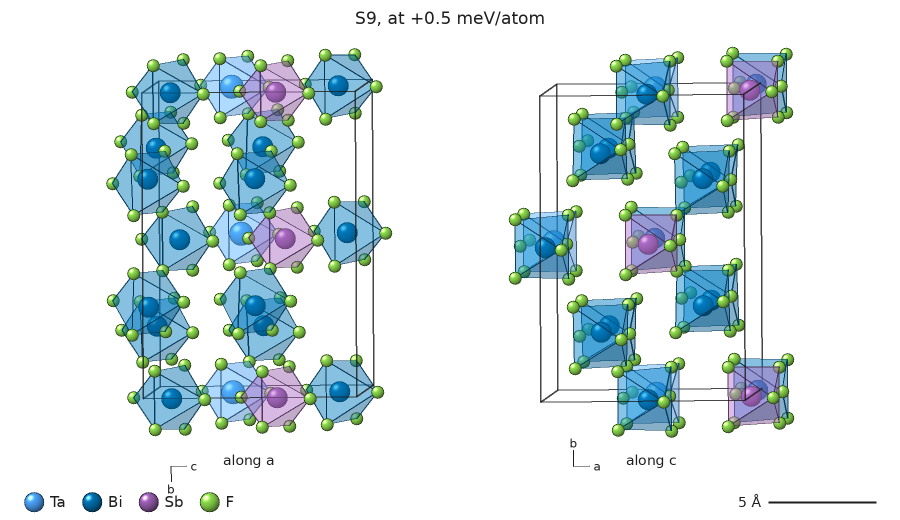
S9, at +0.5 meV/atom, seen along a (left) and along c (right), with its conventional cell outlined. Polyhedra are drawn round Ta, Bi and Sb.

S10, with 48 atoms in the cell that was calculated:
Cm; a 12.718, b 14.301, c 9.567, α 90.0, β 129.0, γ 90.0
Ta 2a 0.375 0.000 0.613
Bi 4b 0.499 0.209 0.996
Bi 2a 0.126 0.000 0.889
Bi 4b 0.501 0.709 0.498
Bi 2a 0.626 0.000 0.387
Sb 2a 0.879 0.000 0.122
F 4b 0.325 0.903 0.458
F 4b 0.177 0.104 0.050
F 2a 0.056 0.000 0.209
F 2a 0.440 0.000 0.296
F 4b 0.430 0.207 0.299
F 4b 0.569 0.293 0.195
F 4b 0.440 0.905 0.817
F 4b 0.559 0.595 0.677
F 2a 0.218 0.000 0.590
F 2a 0.293 0.000 0.922
F 4b 0.674 0.810 0.055
F 4b 0.326 0.690 0.437
F 4b 0.830 0.902 0.966
F 4b 0.676 0.105 0.547
F 2a 0.555 0.000 0.710
F 2a 0.939 0.000 0.792
F 4b 0.431 0.705 0.799
F 4b 0.567 0.796 0.693
F 4b 0.441 0.408 0.317
F 4b 0.557 0.095 0.175
F 2a 0.718 0.000 0.086
F 2a 0.792 0.000 0.420
F 4b 0.673 0.311 0.554
F 4b 0.325 0.192 0.936
Ta has 6 F at 1.83–2.07 Å; Bi has 6 F at 1.93–2.17 Å; Sb has 6 F at 1.84–1.99 Å.
Volume 14.09 Å³/atom. Energy +0.5 meV/atom.
By those neighbours, no two Ta share an anion; the Bi polyhedra share corners with one another and form isolated groups; no two Sb share an anion. All the bonds between cations and anions together form isolated groups.

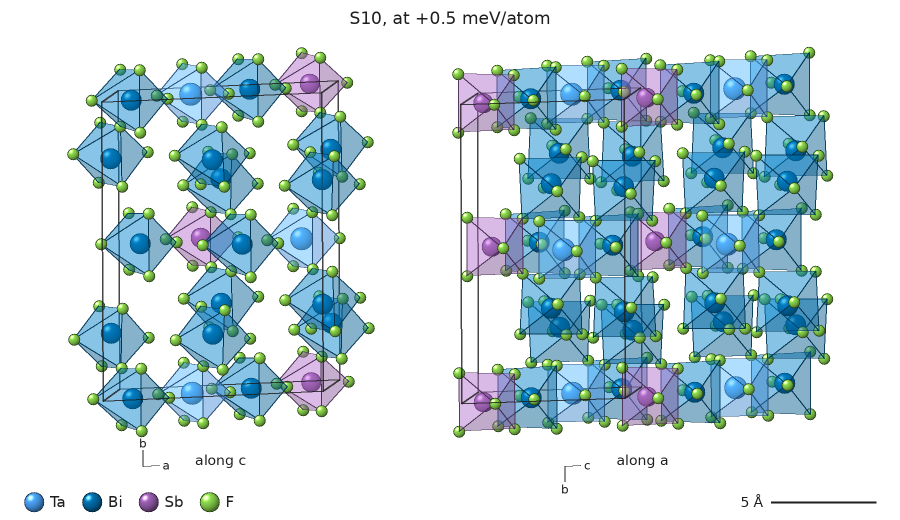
S10, at +0.5 meV/atom, seen along c (left) and along a (right), with its conventional cell outlined. Polyhedra are drawn round Ta, Bi and Sb.

S11, with 48 atoms in the cell that was calculated:
P1; a 8.609, b 8.609, c 10.003, α 95.0, β 95.0, γ 112.5
Ta 0.550 0.459 0.997
Bi 0.493 0.992 0.123
Bi 0.492 0.989 0.622
Bi 0.966 0.043 0.997
Bi 0.017 0.515 0.870
Bi 0.965 0.043 0.497
Bi 0.546 0.461 0.497
Sb 0.010 0.507 0.376
F 0.732 0.038 0.056
F 0.542 0.229 0.555
F 0.592 0.675 0.426
F 0.180 0.088 0.927
F 0.831 0.944 0.824
F 0.450 0.328 0.322
F 0.486 0.774 0.672
F 0.278 0.985 0.172
F 0.466 0.329 0.828
F 0.678 0.544 0.165
F 0.346 0.421 0.057
F 0.587 0.662 0.935
F 0.229 0.519 0.817
F 0.628 0.120 0.788
F 0.402 0.895 0.937
F 0.890 0.383 0.214
F 0.216 0.518 0.329
F 0.539 0.228 0.054
F 0.278 0.984 0.673
F 0.781 0.469 0.941
F 0.333 0.417 0.568
F 0.920 0.828 0.066
F 0.971 0.276 0.938
F 0.785 0.465 0.436
F 0.099 0.598 0.553
F 0.114 0.607 0.056
F 0.066 0.178 0.171
F 0.684 0.560 0.669
F 0.833 0.950 0.321
F 0.061 0.179 0.670
F 0.921 0.828 0.565
F 0.180 0.089 0.428
F 0.626 0.126 0.289
F 0.021 0.711 0.326
F 0.879 0.378 0.706
F 0.400 0.898 0.436
F 0.731 0.037 0.554
F 0.022 0.729 0.820
F 0.970 0.282 0.438
F 0.489 0.778 0.175
Ta has 6 F at 1.83–2.09 Å; Bi has 6 F at 1.93–2.18 Å; Sb has 6 F at 1.84–1.99 Å.
Volume 14.10 Å³/atom. Energy +0.5 meV/atom.
By those neighbours, no two Ta share an anion; the Bi polyhedra share corners with one another and form isolated groups; no two Sb share an anion. All the bonds between cations and anions together form isolated groups.

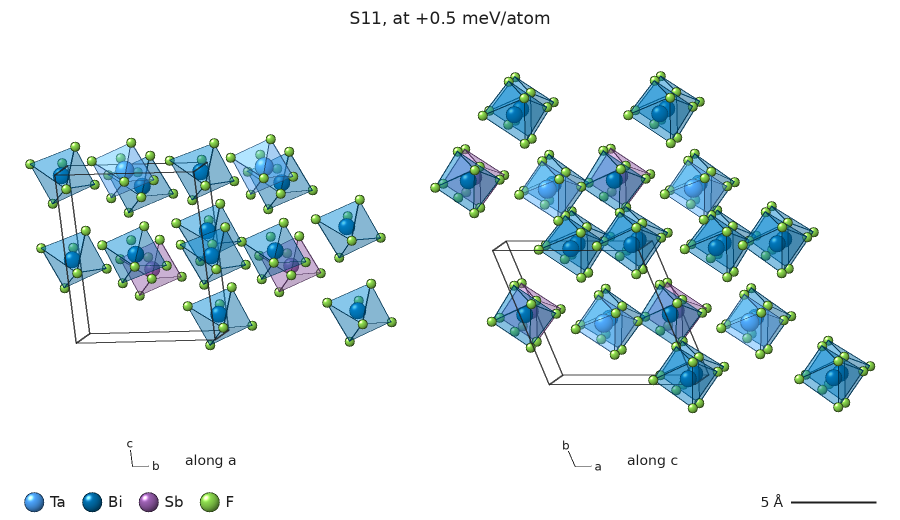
S11, at +0.5 meV/atom, seen along a (left) and along c (right), with its conventional cell outlined. Polyhedra are drawn round Ta, Bi and Sb.

S12, with 48 atoms in the cell that was calculated:
P1; a 9.571, b 9.580, c 9.581, α 96.8, β 114.7, γ 114.8
Ta 0.135 0.877 0.875
Bi 0.254 0.043 0.459
Bi 0.364 0.625 0.624
Bi 0.254 0.461 0.042
Bi 0.755 0.544 0.961
Bi 0.645 0.381 0.379
Bi 0.863 0.125 0.124
Sb 0.755 0.954 0.551
F 0.201 0.470 0.675
F 0.456 0.812 0.808
F 0.207 0.680 0.468
F 0.575 0.600 0.787
F 0.036 0.697 0.692
F 0.294 0.833 0.019
F 0.671 0.544 0.544
F 0.927 0.905 0.712
F 0.449 0.616 0.023
F 0.310 0.235 0.615
F 0.450 0.027 0.617
F 0.057 0.887 0.476
F 0.934 0.717 0.905
F 0.198 0.889 0.267
F 0.582 0.793 0.599
F 0.059 0.482 0.889
F 0.828 0.958 0.958
F 0.287 0.023 0.825
F 0.313 0.618 0.233
F 0.195 0.269 0.886
F 0.699 0.970 0.175
F 0.959 0.312 0.312
F 0.702 0.180 0.971
F 0.073 0.097 0.287
F 0.548 0.193 0.193
F 0.807 0.329 0.535
F 0.160 0.035 0.030
F 0.432 0.406 0.215
F 0.938 0.099 0.528
F 0.814 0.737 0.116
F 0.953 0.526 0.114
F 0.556 0.390 0.976
F 0.433 0.216 0.406
F 0.694 0.388 0.767
F 0.073 0.288 0.097
F 0.571 0.976 0.405
F 0.335 0.462 0.458
F 0.804 0.535 0.323
F 0.814 0.108 0.732
F 0.695 0.772 0.397
Ta has 6 F at 1.82–2.10 Å; Bi has 6 F at 1.93–2.16 Å; Sb has 6 F at 1.84–2.00 Å.
Volume 14.11 Å³/atom. Energy +0.7 meV/atom.
By those neighbours, no two Ta share an anion; the Bi polyhedra share corners with one another and form isolated groups; no two Sb share an anion. All the bonds between cations and anions together form isolated groups.

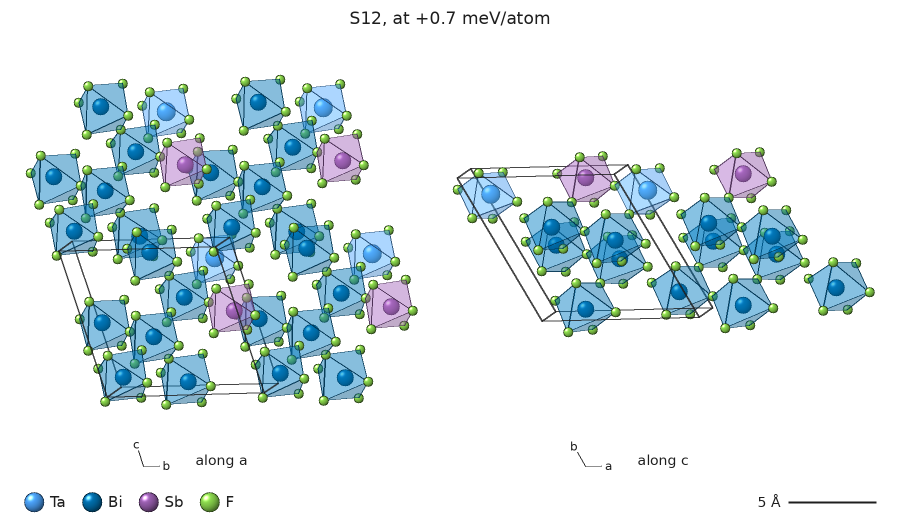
S12, at +0.7 meV/atom, seen along a (left) and along c (right), with its conventional cell outlined. Polyhedra are drawn round Ta, Bi and Sb.

S13, with 48 atoms in the cell that was calculated:
P1; a 9.571, b 9.573, c 9.581, α 114.8, β 96.7, γ 114.8
Ta 0.125 0.865 0.125
Bi 0.959 0.749 0.541
Bi 0.377 0.640 0.377
Bi 0.457 0.248 0.041
Bi 0.621 0.359 0.622
Bi 0.876 0.138 0.877
Bi 0.040 0.247 0.458
Sb 0.548 0.749 0.952
F 0.532 0.803 0.327
F 0.190 0.545 0.189
F 0.321 0.799 0.531
F 0.404 0.428 0.214
F 0.308 0.967 0.307
F 0.171 0.708 0.981
F 0.458 0.336 0.461
F 0.094 0.068 0.285
F 0.402 0.566 0.975
F 0.766 0.689 0.385
F 0.976 0.551 0.386
F 0.113 0.946 0.523
F 0.284 0.068 0.094
F 0.115 0.809 0.735
F 0.213 0.428 0.404
F 0.524 0.931 0.097
F 0.040 0.168 0.043
F 0.981 0.711 0.175
F 0.393 0.689 0.770
F 0.730 0.808 0.105
F 0.031 0.302 0.826
F 0.688 0.045 0.693
F 0.821 0.297 0.033
F 0.903 0.928 0.714
F 0.806 0.454 0.810
F 0.673 0.197 0.467
F 0.967 0.837 0.966
F 0.597 0.577 0.791
F 0.886 0.051 0.477
F 0.265 0.192 0.886
F 0.474 0.050 0.885
F 0.614 0.446 0.026
F 0.786 0.570 0.597
F 0.612 0.305 0.234
F 0.709 0.921 0.903
F 0.022 0.445 0.612
F 0.544 0.673 0.543
F 0.465 0.202 0.678
F 0.884 0.190 0.266
F 0.233 0.307 0.614
Ta has 6 F at 1.82–2.07 Å; Bi has 6 F at 1.93–2.17 Å; Sb has 6 F at 1.84–2.00 Å.
Volume 14.09 Å³/atom. Energy +0.8 meV/atom.
By those neighbours, no two Ta share an anion; the Bi polyhedra share corners with one another and form isolated groups; no two Sb share an anion. All the bonds between cations and anions together form isolated groups.

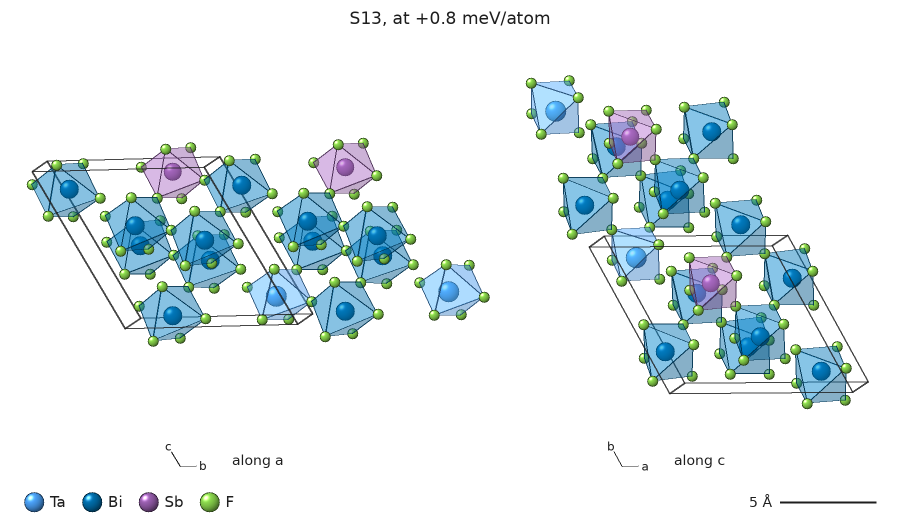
S13, at +0.8 meV/atom, seen along a (left) and along c (right), with its conventional cell outlined. Polyhedra are drawn round Ta, Bi and Sb.

S14, with 48 atoms in the cell that was calculated:
C2; a 9.563, b 14.339, c 9.990, α 90.0, β 98.8, γ 90.0
Ta 2b 0.500 0.959 0.500
Bi 4c 0.261 0.253 0.372
Bi 4c 0.263 0.251 0.873
Bi 2a 0.500 0.541 0.000
Bi 2a 0.500 0.960 0.000
Sb 2b 0.500 0.550 0.500
F 4c 0.615 0.656 0.444
F 4c 0.620 0.846 0.942
F 4c 0.371 0.046 0.069
F 4c 0.878 0.967 0.561
F 4c 0.110 0.064 0.667
F 4c 0.614 0.942 0.175
F 4c 0.374 0.147 0.821
F 4c 0.373 0.355 0.319
F 4c 0.610 0.936 0.666
F 4c 0.619 0.041 0.436
F 4c 0.633 0.147 0.677
F 4c 0.629 0.751 0.707
F 4c 0.353 0.251 0.559
F 4c 0.620 0.848 0.441
F 4c 0.374 0.354 0.822
F 4c 0.645 0.250 0.940
F 4c 0.115 0.060 0.174
F 4c 0.130 0.956 0.932
F 4c 0.625 0.751 0.208
F 4c 0.620 0.655 0.941
Ta has 6 F at 1.82–2.10 Å; Bi has 6 F at 1.93–2.17 Å; Sb has 6 F at 1.84–2.00 Å.
Volume 14.10 Å³/atom. Energy +0.9 meV/atom.
By those neighbours, no two Ta share an anion; the Bi polyhedra share corners with one another and form isolated groups; no two Sb share an anion. All the bonds between cations and anions together form isolated groups.

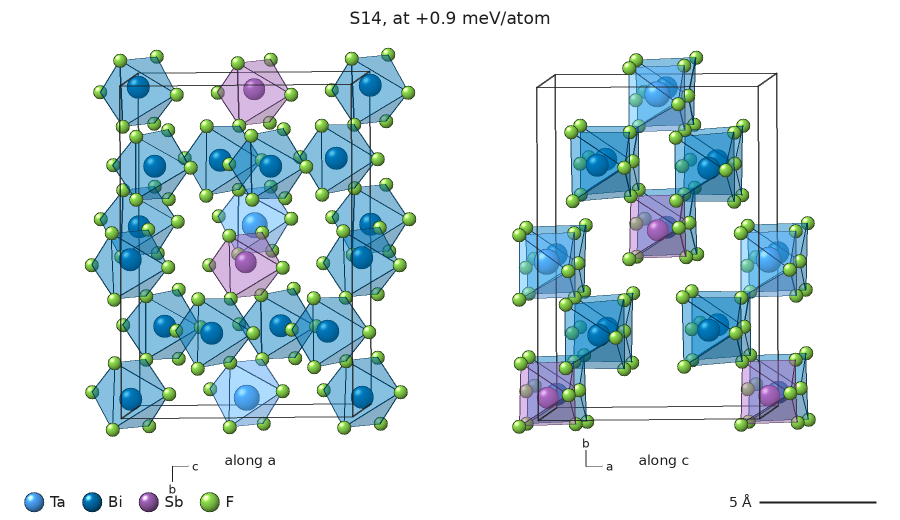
S14, at +0.9 meV/atom, seen along a (left) and along c (right), with its conventional cell outlined. Polyhedra are drawn round Ta, Bi and Sb.

S15, with 48 atoms in the cell that was calculated:
P1; a 8.614, b 8.616, c 10.001, α 94.9, β 94.9, γ 112.5
Ta 0.009 0.506 0.373
Bi 0.483 0.986 0.125
Bi 0.485 0.983 0.625
Bi 0.536 0.458 0.998
Bi 0.007 0.509 0.870
Bi 0.958 0.040 0.497
Bi 0.542 0.456 0.497
Sb 0.948 0.046 0.998
F 0.531 0.223 0.058
F 0.532 0.220 0.555
F 0.582 0.670 0.430
F 0.959 0.267 0.943
F 0.827 0.953 0.830
F 0.445 0.324 0.322
F 0.478 0.769 0.676
F 0.482 0.772 0.173
F 0.437 0.320 0.826
F 0.674 0.556 0.170
F 0.324 0.416 0.071
F 0.578 0.670 0.926
F 0.221 0.510 0.823
F 0.616 0.119 0.791
F 0.391 0.893 0.938
F 0.875 0.378 0.216
F 0.211 0.517 0.323
F 0.269 0.974 0.180
F 0.270 0.976 0.674
F 0.770 0.461 0.938
F 0.325 0.412 0.563
F 0.154 0.084 0.939
F 0.726 0.034 0.053
F 0.775 0.463 0.439
F 0.090 0.587 0.555
F 0.098 0.600 0.057
F 0.041 0.168 0.166
F 0.672 0.550 0.673
F 0.823 0.939 0.324
F 0.056 0.174 0.671
F 0.914 0.824 0.565
F 0.172 0.080 0.428
F 0.621 0.117 0.290
F 0.019 0.710 0.326
F 0.872 0.368 0.707
F 0.393 0.889 0.438
F 0.723 0.033 0.558
F 0.016 0.723 0.816
F 0.964 0.272 0.437
F 0.910 0.840 0.059
Ta has 6 F at 1.83–2.08 Å; Bi has 6 F at 1.93–2.17 Å; Sb has 6 F at 1.84–2.00 Å.
Volume 14.11 Å³/atom. Energy +0.9 meV/atom.
By those neighbours, no two Ta share an anion; the Bi polyhedra share corners with one another and form isolated groups; no two Sb share an anion. All the bonds between cations and anions together form isolated groups.

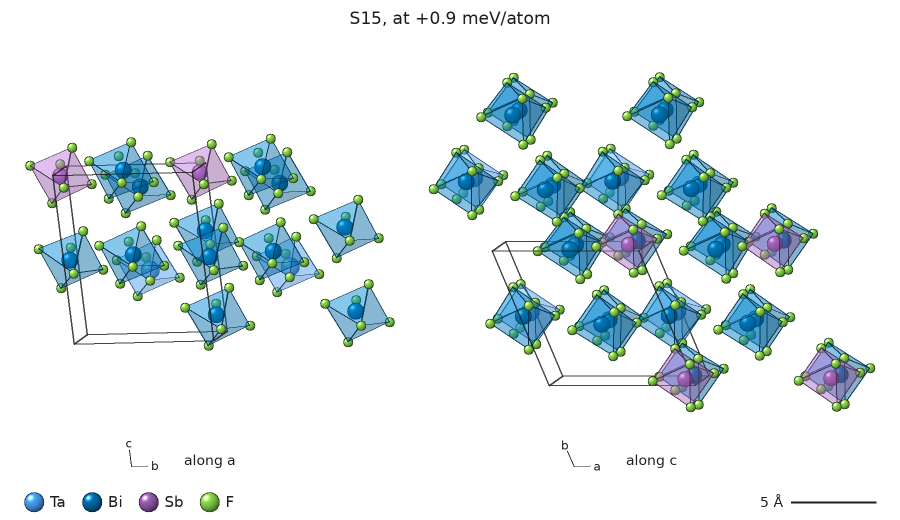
S15, at +0.9 meV/atom, seen along a (left) and along c (right), with its conventional cell outlined. Polyhedra are drawn round Ta, Bi and Sb.

S16, with 48 atoms in the cell that was calculated:
C2; a 9.572, b 14.334, c 9.988, α 90.0, β 98.8, γ 90.0
Ta 2b 0.500 0.957 0.500
Bi 4c 0.739 0.252 0.627
Bi 4c 0.738 0.253 0.127
Bi 2b 0.500 0.541 0.500
Bi 2a 0.500 0.963 0.000
Sb 2a 0.500 0.551 0.000
F 4c 0.382 0.656 0.561
F 4c 0.381 0.848 0.060
F 4c 0.627 0.048 0.927
F 4c 0.130 0.957 0.430
F 4c 0.881 0.059 0.328
F 4c 0.382 0.944 0.828
F 4c 0.631 0.147 0.175
F 4c 0.627 0.356 0.675
F 4c 0.394 0.935 0.332
F 4c 0.379 0.040 0.561
F 4c 0.371 0.148 0.320
F 4c 0.374 0.748 0.291
F 4c 0.646 0.249 0.440
F 4c 0.379 0.847 0.557
F 4c 0.627 0.355 0.183
F 4c 0.354 0.253 0.059
F 4c 0.895 0.065 0.831
F 4c 0.877 0.967 0.059
F 4c 0.372 0.755 0.793
F 4c 0.383 0.656 0.054
Ta has 6 F at 1.82–2.08 Å; Bi has 6 F at 1.93–2.17 Å; Sb has 6 F at 1.84–2.00 Å.
Volume 14.11 Å³/atom. Energy +1.0 meV/atom.
By those neighbours, no two Ta share an anion; the Bi polyhedra share corners with one another and form isolated groups; no two Sb share an anion. All the bonds between cations and anions together form isolated groups.

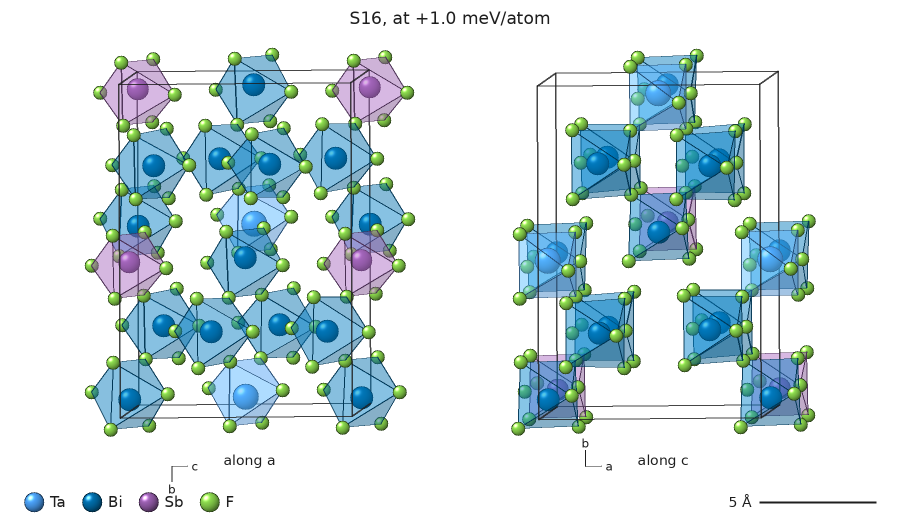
S16, at +1.0 meV/atom, seen along a (left) and along c (right), with its conventional cell outlined. Polyhedra are drawn round Ta, Bi and Sb.

S17, with 48 atoms in the cell that was calculated:
C2; a 9.571, b 14.333, c 9.991, α 90.0, β 98.8, γ 90.0
Ta 2b 0.500 0.948 0.500
Bi 4c 0.262 0.240 0.872
Bi 4c 0.261 0.243 0.373
Bi 2a 0.500 0.530 0.000
Bi 2b 0.500 0.532 0.500
Sb 2a 0.500 0.942 0.000
F 4c 0.621 0.645 0.941
F 4c 0.620 0.838 0.441
F 4c 0.380 0.031 0.562
F 4c 0.872 0.945 0.071
F 4c 0.116 0.050 0.174
F 4c 0.609 0.925 0.666
F 4c 0.372 0.139 0.322
F 4c 0.369 0.346 0.823
F 4c 0.608 0.929 0.168
F 4c 0.622 0.026 0.939
F 4c 0.626 0.138 0.182
F 4c 0.628 0.741 0.207
F 4c 0.354 0.241 0.059
F 4c 0.616 0.837 0.944
F 4c 0.373 0.346 0.322
F 4c 0.646 0.242 0.440
F 4c 0.116 0.050 0.674
F 4c 0.130 0.947 0.432
F 4c 0.626 0.741 0.709
F 4c 0.620 0.646 0.441
Ta has 6 F at 1.82–2.09 Å; Bi has 6 F at 1.93–2.17 Å; Sb has 6 F at 1.84–2.00 Å.
Volume 14.11 Å³/atom. Energy +1.1 meV/atom.
By those neighbours, no two Ta share an anion; the Bi polyhedra share corners with one another and form isolated groups; no two Sb share an anion. All the bonds between cations and anions together form isolated groups.

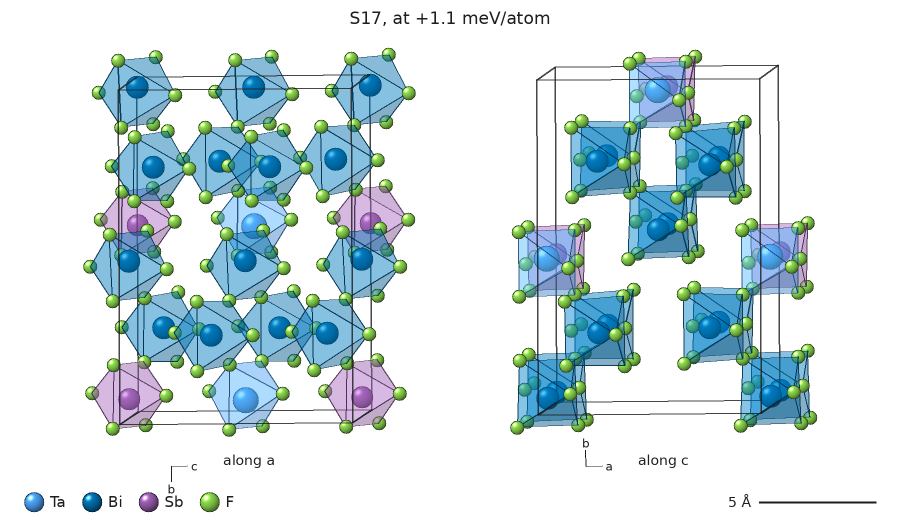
S17, at +1.1 meV/atom, seen along a (left) and along c (right), with its conventional cell outlined. Polyhedra are drawn round Ta, Bi and Sb.

S18, with 48 atoms in the cell that was calculated:
C2; a 12.725, b 14.338, c 9.571, α 90.0, β 129.2, γ 90.0
Ta 2b 0.500 0.293 0.500
Bi 2a 0.500 0.209 0.000
Bi 4c 0.372 0.999 0.611
Bi 4c 0.126 0.998 0.888
Bi 2b 0.500 0.709 0.500
Sb 2a 0.500 0.797 0.000
F 4c 0.321 0.893 0.452
F 4c 0.321 0.102 0.448
F 4c 0.180 0.101 0.053
F 4c 0.176 0.894 0.048
F 4c 0.061 0.000 0.206
F 4c 0.442 0.998 0.296
F 4c 0.439 0.210 0.319
F 4c 0.430 0.795 0.302
F 4c 0.569 0.293 0.200
F 4c 0.562 0.714 0.184
F 4c 0.444 0.903 0.828
F 4c 0.442 0.094 0.821
F 4c 0.559 0.595 0.679
F 4c 0.558 0.403 0.678
F 4c 0.208 0.000 0.583
F 4c 0.293 0.999 0.921
F 4c 0.668 0.811 0.059
F 4c 0.674 0.190 0.058
F 4c 0.326 0.690 0.442
F 4c 0.333 0.315 0.441
Ta has 6 F at 1.83–2.09 Å; Bi has 6 F at 1.93–2.16 Å; Sb has 6 F at 1.84–2.01 Å.
Volume 14.10 Å³/atom. Energy +1.3 meV/atom.

S19, with 48 atoms in the cell that was calculated:
C2; a 12.739, b 14.339, c 9.569, α 90.0, β 129.2, γ 90.0
Ta 2b 0.500 0.452 0.500
Bi 2a 0.500 0.955 0.000
Bi 4c 0.626 0.246 0.887
Bi 2a 0.500 0.537 0.000
Bi 4c 0.628 0.746 0.391
Sb 2b 0.500 0.043 0.500
F 4c 0.821 0.849 0.949
F 4c 0.559 0.244 0.205
F 4c 0.322 0.141 0.954
F 4c 0.443 0.341 0.322
F 4c 0.294 0.245 0.423
F 4c 0.555 0.149 0.671
F 4c 0.068 0.951 0.198
F 4c 0.673 0.936 0.055
F 4c 0.572 0.041 0.198
F 4c 0.177 0.142 0.551
F 4c 0.173 0.054 0.055
F 4c 0.319 0.849 0.445
F 4c 0.559 0.746 0.705
F 4c 0.440 0.841 0.821
F 4c 0.291 0.745 0.916
F 4c 0.560 0.650 0.180
F 4c 0.561 0.960 0.683
F 4c 0.168 0.929 0.561
F 4c 0.061 0.035 0.682
F 4c 0.668 0.057 0.562
Ta has 6 F at 1.82–2.09 Å; Bi has 6 F at 1.93–2.16 Å; Sb has 6 F at 1.84–2.01 Å.
Volume 14.11 Å³/atom. Energy +1.3 meV/atom.

S20, with 48 atoms in the cell that was calculated:
P1; a 7.624, b 9.951, c 10.097, α 71.1, β 83.9, γ 71.0
Ta 0.732 0.564 0.502
Bi 0.310 0.754 0.748
Bi 0.741 0.064 0.500
Bi 0.309 0.090 0.254
Bi 0.872 0.781 0.001
Bi 0.309 0.252 0.747
Bi 0.309 0.589 0.256
Sb 0.884 0.277 0.000
F 0.700 0.269 0.384
F 0.101 0.839 0.881
F 0.703 0.879 0.616
F 0.310 0.054 0.865
F 0.909 0.068 0.629
F 0.907 0.977 0.370
F 0.115 0.177 0.371
F 0.500 0.748 0.865
F 0.118 0.765 0.629
F 0.513 0.079 0.384
F 0.310 0.953 0.631
F 0.513 0.162 0.617
F 0.913 0.653 0.885
F 0.704 0.953 0.871
F 0.311 0.287 0.137
F 0.719 0.200 0.122
F 0.300 0.893 0.367
F 0.916 0.387 0.107
F 0.095 0.115 0.116
F 0.493 0.001 0.134
F 0.687 0.763 0.393
F 0.094 0.335 0.884
F 0.685 0.389 0.610
F 0.310 0.556 0.866
F 0.896 0.563 0.622
F 0.897 0.483 0.383
F 0.117 0.675 0.373
F 0.491 0.250 0.867
F 0.116 0.261 0.631
F 0.514 0.580 0.384
F 0.296 0.455 0.635
F 0.514 0.659 0.619
F 0.916 0.152 0.894
F 0.719 0.438 0.878
F 0.308 0.787 0.137
F 0.705 0.692 0.131
F 0.304 0.391 0.371
F 0.912 0.889 0.117
F 0.099 0.608 0.123
F 0.497 0.499 0.138
Ta has 6 F at 1.82–2.08 Å; Bi has 6 F at 1.93–2.16 Å; Sb has 6 F at 1.84–2.01 Å.
Volume 14.27 Å³/atom. Energy +1.9 meV/atom.

S21, with 48 atoms in the cell that was calculated:
P1; a 7.625, b 9.950, c 10.094, α 71.1, β 83.9, γ 71.0
Ta 0.736 0.066 0.500
Bi 0.310 0.754 0.749
Bi 0.313 0.091 0.254
Bi 0.871 0.780 0.001
Bi 0.310 0.252 0.746
Bi 0.739 0.563 0.501
Bi 0.307 0.587 0.256
Sb 0.886 0.277 0.001
F 0.688 0.264 0.392
F 0.100 0.839 0.881
F 0.688 0.891 0.609
F 0.309 0.055 0.864
F 0.899 0.065 0.620
F 0.900 0.985 0.381
F 0.119 0.177 0.370
F 0.499 0.750 0.866
F 0.119 0.763 0.630
F 0.518 0.080 0.382
F 0.303 0.955 0.632
F 0.515 0.160 0.617
F 0.913 0.653 0.884
F 0.706 0.953 0.870
F 0.314 0.288 0.135
F 0.724 0.198 0.125
F 0.303 0.894 0.367
F 0.919 0.387 0.107
F 0.098 0.115 0.117
F 0.497 0.001 0.134
F 0.701 0.768 0.386
F 0.095 0.335 0.883
F 0.700 0.378 0.617
F 0.312 0.556 0.866
F 0.907 0.566 0.631
F 0.906 0.476 0.371
F 0.116 0.674 0.374
F 0.492 0.249 0.867
F 0.115 0.263 0.629
F 0.511 0.579 0.386
F 0.303 0.453 0.633
F 0.514 0.661 0.618
F 0.917 0.152 0.895
F 0.719 0.437 0.880
F 0.307 0.786 0.138
F 0.701 0.694 0.129
F 0.303 0.390 0.371
F 0.911 0.888 0.118
F 0.098 0.608 0.122
F 0.495 0.499 0.138
Ta has 6 F at 1.82–2.09 Å; Bi has 6 F at 1.93–2.16 Å; Sb has 6 F at 1.84–2.01 Å.
Volume 14.27 Å³/atom. Energy +1.9 meV/atom.

S45, with 48 atoms in the cell that was calculated:
P1; a 7.481, b 7.489, c 12.686, α 78.5, β 78.5, γ 84.6
Ta 0.547 0.266 0.362
Bi 0.458 0.736 0.635
Bi 0.762 0.542 0.868
Bi 0.041 0.762 0.367
Bi 0.734 0.958 0.133
Bi 0.958 0.236 0.636
Bi 0.265 0.042 0.868
Sb 0.239 0.457 0.141
F 0.973 0.057 0.102
F 0.440 0.043 0.389
F 0.524 0.443 0.895
F 0.058 0.474 0.604
F 0.587 0.671 0.498
F 0.331 0.913 0.004
F 0.910 0.838 0.500
F 0.166 0.576 0.014
F 0.224 0.831 0.596
F 0.169 0.277 0.903
F 0.274 0.666 0.405
F 0.328 0.238 0.099
F 0.687 0.650 0.710
F 0.851 0.313 0.791
F 0.815 0.848 0.289
F 0.652 0.184 0.212
F 0.375 0.497 0.703
F 0.000 0.625 0.798
F 0.128 0.996 0.292
F 0.496 0.876 0.206
F 0.465 0.556 0.103
F 0.939 0.525 0.399
F 0.027 0.941 0.897
F 0.556 0.976 0.602
F 0.089 0.171 0.499
F 0.829 0.410 0.004
F 0.427 0.334 0.488
F 0.664 0.091 0.998
F 0.724 0.329 0.597
F 0.667 0.777 0.904
F 0.762 0.177 0.403
F 0.828 0.725 0.095
F 0.188 0.149 0.710
F 0.351 0.812 0.791
F 0.321 0.355 0.284
F 0.155 0.674 0.211
F 0.875 0.997 0.705
F 0.503 0.124 0.796
F 0.624 0.492 0.288
F 0.014 0.371 0.209
Ta has 6 F at 1.82–2.11 Å; Bi has 6 F at 1.93–2.19 Å; Sb has 6 F at 1.84–2.01 Å.
Volume 14.19 Å³/atom. Energy +3.3 meV/atom.
By those neighbours, no two Ta share an anion; the Bi polyhedra share corners with one another and form isolated groups and chains; no two Sb share an anion. All the bonds between cations and anions together form chains.

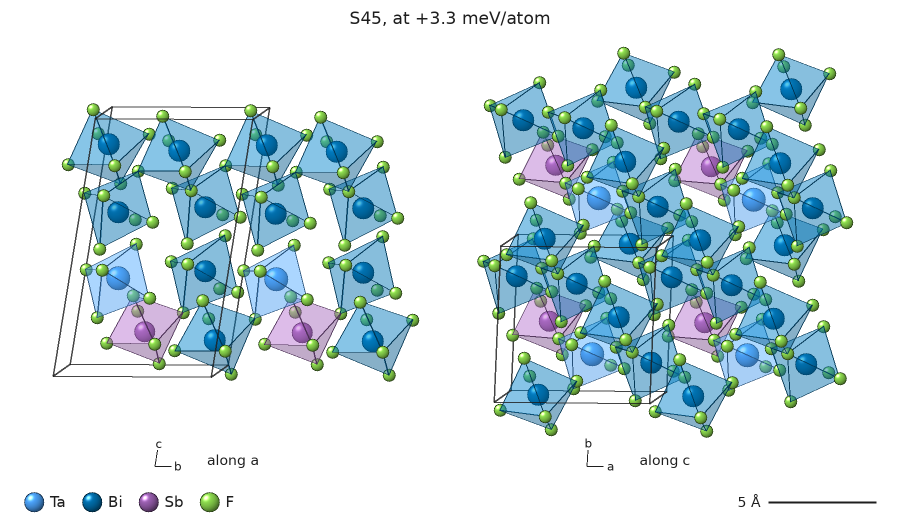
S45, at +3.3 meV/atom, seen along a (left) and along c (right), with its conventional cell outlined. Polyhedra are drawn round Ta, Bi and Sb.

S54, with 48 atoms in the cell that was calculated:
P2; a 5.023, b 14.263, c 9.425, α 90.0, β 98.1, γ 90.0
Ta 1c 0.500 0.478 0.000
Bi 2e 0.751 0.979 0.251
Bi 2e 0.746 0.258 0.751
Bi 1b 0.000 0.480 0.500
Bi 1d 0.500 0.755 0.500
Sb 1a 0.000 0.763 0.000
F 2e 0.120 0.867 0.881
F 2e 0.874 0.369 0.625
F 2e 0.092 0.273 0.868
F 2e 0.885 0.170 0.623
F 2e 0.655 0.463 0.383
F 2e 0.622 0.369 0.876
F 2e 0.832 0.458 0.111
F 2e 0.402 0.276 0.633
F 2e 0.106 0.065 0.879
F 2e 0.604 0.169 0.877
F 2e 0.128 0.678 0.879
F 2e 0.903 0.959 0.635
F 2e 0.330 0.776 0.112
F 2e 0.860 0.567 0.629
F 2e 0.624 0.562 0.879
F 2e 0.627 0.867 0.373
F 2e 0.615 0.066 0.380
F 2e 0.640 0.668 0.370
F 2e 0.408 0.961 0.132
F 2e 0.845 0.774 0.616
Ta has 6 F at 1.82–2.09 Å; Bi has 6 F at 1.93–2.18 Å; Sb has 6 F at 1.84–2.00 Å.
Volume 13.92 Å³/atom. Energy +3.8 meV/atom.
By those neighbours, no two Ta share an anion; the Bi polyhedra share corners with one another and form isolated groups; no two Sb share an anion. All the bonds between cations and anions together form chains.

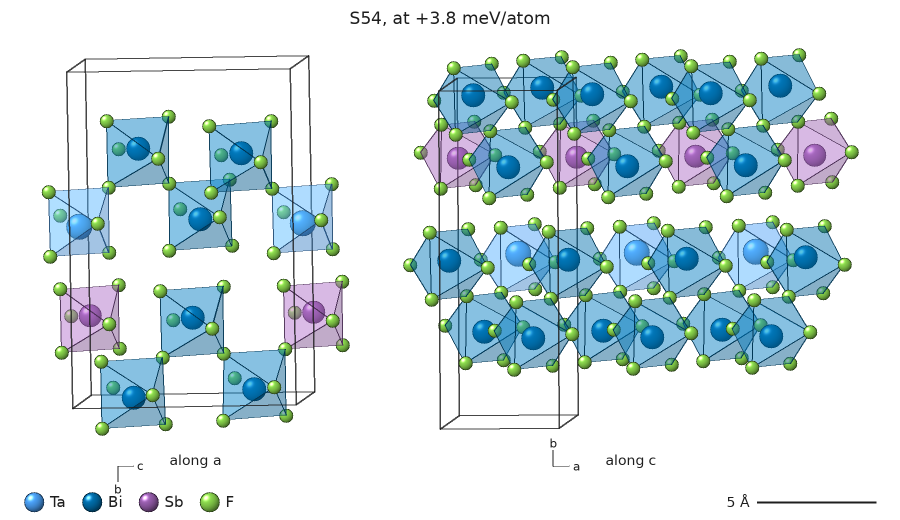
S54, at +3.8 meV/atom, seen along a (left) and along c (right), with its conventional cell outlined. Polyhedra are drawn round Ta, Bi and Sb.

S59, with 48 atoms in the cell that was calculated:
P1; a 5.021, b 9.432, c 14.540, α 80.0, β 83.7, γ 82.0
Ta 0.946 0.609 0.758
Bi 0.644 0.306 0.978
Bi 0.073 0.235 0.257
Bi 0.762 0.930 0.481
Bi 0.447 0.112 0.755
Bi 0.137 0.805 0.977
Bi 0.569 0.736 0.257
Sb 0.269 0.432 0.473
F 0.294 0.958 0.866
F 0.917 0.085 0.369
F 0.726 0.349 0.274
F 0.957 0.127 0.170
F 0.115 0.822 0.463
F 0.176 0.338 0.369
F 0.940 0.544 0.460
F 0.414 0.115 0.276
F 0.765 0.410 0.067
F 0.540 0.209 0.868
F 0.238 0.386 0.171
F 0.346 0.999 0.668
F 0.486 0.692 0.963
F 0.302 0.427 0.963
F 0.094 0.221 0.772
F 0.789 0.992 0.773
F 0.972 0.657 0.066
F 0.596 0.269 0.670
F 0.617 0.774 0.567
F 0.865 0.042 0.568
F 0.797 0.459 0.867
F 0.411 0.577 0.369
F 0.219 0.846 0.277
F 0.447 0.629 0.171
F 0.604 0.326 0.459
F 0.669 0.831 0.369
F 0.420 0.049 0.461
F 0.908 0.614 0.274
F 0.254 0.912 0.065
F 0.040 0.708 0.867
F 0.728 0.888 0.170
F 0.849 0.507 0.675
F 0.992 0.193 0.960
F 0.797 0.928 0.960
F 0.608 0.714 0.779
F 0.274 0.496 0.779
F 0.482 0.156 0.066
F 0.083 0.753 0.674
F 0.131 0.286 0.558
F 0.365 0.536 0.557
Ta has 6 F at 1.82–2.09 Å; Bi has 6 F at 1.93–2.18 Å; Sb has 6 F at 1.84–2.00 Å.
Volume 13.93 Å³/atom. Energy +4.1 meV/atom.
By those neighbours, no two Ta share an anion; the Bi polyhedra share corners with one another and form isolated groups; no two Sb share an anion. All the bonds between cations and anions together form chains.

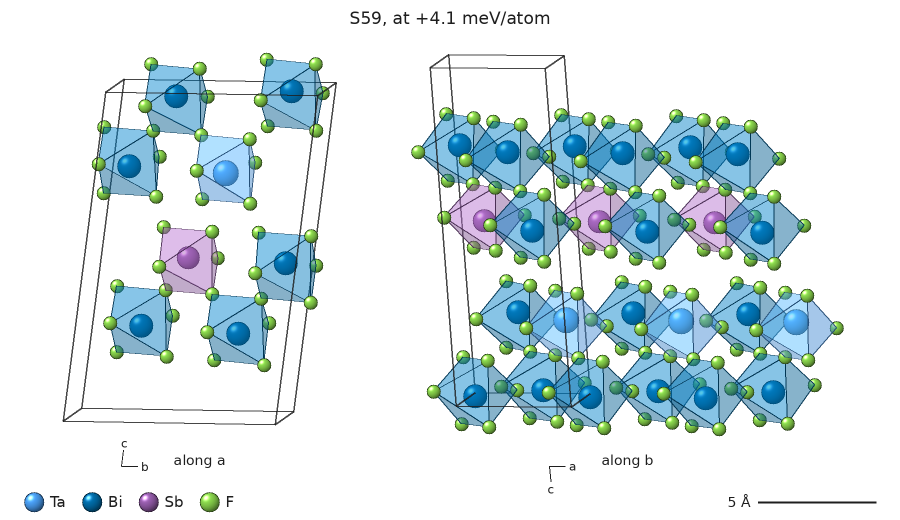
S59, at +4.1 meV/atom, seen along a (left) and along b (right), with its conventional cell outlined. Polyhedra are drawn round Ta, Bi and Sb.

The lowest state's formation energy from the elements is -1.981 eV per atom. It lies at +2.1 meV/atom against the lowest mixture of the competing phases that were tried. At 0 K in this potential, TaBi6SbF40 is unstable against decomposition into BiF5 and TaSbF10. In this potential, at 100, 200 and 300 K TaBi6SbF40 is within 5 meV/atom of BiF5 and TaSbF10, which is taken as too close to call; at 450 K it is unstable, and would split into BiF5, BiSbF8, F2 gas and Ta4F20 gas; at 600 K it is unstable, and would split into BiF5 gas, SbF5 gas and Ta4F20 gas; at 750 and 900 K it is unstable, and would split into BiF5 gas, SbF5 gas and TaF5 gas.
